# Photoelasticity: Mg5Sb4S2O9, polymorph S1

The nominal charges in Mg5Sb4S2O9 are Mg +2, Sb +3, S -2 and O -2.

The modes are from r²SCAN+rVV10, and the response to a field from r²SCAN, in our DFT code.

A strain changes the refractive indices. The photoelastic tensor p is the slope of the inverse of ε∞ against the strain.

The relaxed cell was strained in each of the six ways, in both senses, with the atoms held at their fractional places. The stress in GPa, positive in tension, and the forces in eV/Å are from r²SCAN+rVV10 on a mesh of 4×4×3 k-points. ε∞ is from r²SCAN on a mesh of 3×3×2. Shears are engineering strains, and tensors are listed as xx, yy, zz, yz, xz and xy. Our DFT code returned:

```
strain xx +1%
stress 1.8553 0.6640 0.6024 0.0018 0.0092 0.0540
ε∞ 4.301328 4.154728 4.048828 -0.227248 0.113122 0.014881
O1 0.03504 -0.00530 -0.02424
O2 0.14883 0.00221 0.05626
O3 0.18446 0.09000 0.00745
O4 -0.10953 0.05295 0.02220
O5 -0.01094 -0.02788 0.00036
O6 0.00754 -0.00419 0.00291
O7 -0.01695 0.04512 -0.00663
O8 0.04756 -0.01452 0.02755
O9 -0.06489 -0.06253 0.01737
O10 -0.04756 0.01452 -0.02755
O11 0.06489 0.06253 -0.01737
O12 -0.00754 0.00419 -0.00291
O13 0.01695 -0.04512 0.00663
O14 -0.03504 0.00530 0.02424
O15 0.10953 -0.05295 -0.02220
O16 0.01094 0.02788 -0.00036
O17 -0.14883 -0.00221 -0.05626
O18 -0.18446 -0.09000 -0.00745
Mg1 0.00000 0.00000 0.00000
Mg2 -0.03170 0.05015 0.00027
Mg3 -0.05233 -0.00915 0.02966
Mg4 0.04937 -0.01604 0.00518
Mg5 0.03615 -0.04628 -0.04198
Mg6 0.00000 0.00000 0.00000
Mg7 -0.04937 0.01604 -0.00518
Mg8 -0.03615 0.04628 0.04198
Mg9 0.03170 -0.05015 -0.00027
Mg10 0.05233 0.00915 -0.02966
S1 -0.02793 -0.02165 0.06445
S2 0.07156 0.06659 0.03770
S3 0.02793 0.02165 -0.06445
S4 -0.07156 -0.06659 -0.03770
Sb1 -0.11021 -0.16434 0.00049
Sb2 0.14071 0.06058 0.05156
Sb3 -0.13988 0.05819 -0.08389
Sb4 0.00577 -0.14665 -0.08809
Sb5 -0.14071 -0.06058 -0.05156
Sb6 0.11021 0.16434 -0.00049
Sb7 -0.00577 0.14665 0.08809
Sb8 0.13988 -0.05819 0.08389

strain xx -1%
stress -1.9294 -0.6951 -0.6167 -0.0094 -0.0157 -0.0517
ε∞ 4.309792 4.168160 4.066016 -0.226853 0.107139 0.012199
O1 -0.03686 0.00672 0.02521
O2 -0.15746 -0.00399 -0.06088
O3 -0.19671 -0.09888 -0.00614
O4 0.10830 -0.06144 -0.02408
O5 0.00859 0.03083 -0.00669
O6 0.00267 0.00595 -0.00314
O7 0.02217 -0.04400 0.00872
O8 -0.04643 0.01724 -0.03305
O9 0.06717 0.07195 -0.02183
O10 0.04643 -0.01724 0.03305
O11 -0.06717 -0.07195 0.02183
O12 -0.00267 -0.00595 0.00314
O13 -0.02217 0.04400 -0.00872
O14 0.03686 -0.00672 -0.02521
O15 -0.10830 0.06144 0.02408
O16 -0.00859 -0.03083 0.00669
O17 0.15746 0.00399 0.06088
O18 0.19671 0.09888 0.00614
Mg1 0.00000 0.00000 0.00000
Mg2 0.03275 -0.05586 0.00043
Mg3 0.06669 0.00979 -0.03291
Mg4 -0.05064 0.01506 -0.00423
Mg5 -0.04499 0.04546 0.04515
Mg6 0.00000 0.00000 0.00000
Mg7 0.05064 -0.01506 0.00423
Mg8 0.04499 -0.04546 -0.04515
Mg9 -0.03275 0.05586 -0.00043
Mg10 -0.06669 -0.00979 0.03291
S1 0.02816 0.02366 -0.06510
S2 -0.07666 -0.07500 -0.04102
S3 -0.02816 -0.02366 0.06510
S4 0.07666 0.07500 0.04102
Sb1 0.11932 0.17393 -0.00161
Sb2 -0.14733 -0.06513 -0.05228
Sb3 0.14593 -0.05503 0.08693
Sb4 -0.00861 0.15533 0.09942
Sb5 0.14733 0.06513 0.05228
Sb6 -0.11932 -0.17393 0.00161
Sb7 0.00861 -0.15533 -0.09942
Sb8 -0.14593 0.05503 -0.08693

strain yy +1%
stress 0.6694 1.8627 0.6325 0.0002 -0.0514 -0.0094
ε∞ 4.297632 4.175931 4.049057 -0.225244 0.111796 0.014049
O1 0.04851 0.08696 -0.10164
O2 0.03764 -0.00951 0.02148
O3 0.06947 0.02299 0.02024
O4 -0.03847 0.04129 0.01447
O5 -0.00611 0.03209 -0.00457
O6 0.08379 -0.09120 -0.07365
O7 -0.00420 0.01832 -0.03919
O8 0.06791 -0.05131 0.03790
O9 -0.07934 -0.06750 -0.01681
O10 -0.06791 0.05131 -0.03790
O11 0.07934 0.06750 0.01681
O12 -0.08379 0.09120 0.07365
O13 0.00420 -0.01832 0.03919
O14 -0.04851 -0.08696 0.10164
O15 0.03847 -0.04129 -0.01447
O16 0.00611 -0.03209 0.00457
O17 -0.03764 0.00951 -0.02148
O18 -0.06947 -0.02299 -0.02024
Mg1 0.00000 0.00000 0.00000
Mg2 0.01501 0.00788 0.03670
Mg3 0.02077 -0.03877 -0.01244
Mg4 -0.02324 0.04419 0.00661
Mg5 0.00406 0.06028 0.04491
Mg6 0.00000 0.00000 0.00000
Mg7 0.02324 -0.04419 -0.00661
Mg8 -0.00406 -0.06028 -0.04491
Mg9 -0.01501 -0.00788 -0.03670
Mg10 -0.02077 0.03877 0.01244
S1 -0.02036 0.00260 0.02267
S2 0.00009 0.05860 0.00869
S3 0.02036 -0.00260 -0.02267
S4 -0.00009 -0.05860 -0.00869
Sb1 0.00381 -0.44751 -0.02388
Sb2 0.11000 0.17763 0.06258
Sb3 -0.11301 0.28830 0.01350
Sb4 -0.03096 -0.41562 0.01639
Sb5 -0.11000 -0.17763 -0.06258
Sb6 -0.00381 0.44751 0.02388
Sb7 0.03096 0.41562 -0.01639
Sb8 0.11301 -0.28830 -0.01350

strain yy -1%
stress -0.6896 -1.9406 -0.6477 0.0117 0.0541 0.0098
ε∞ 4.313019 4.147233 4.066300 -0.229003 0.108228 0.012932
O1 -0.05240 -0.09764 0.10835
O2 -0.03815 0.00981 -0.02530
O3 -0.07270 -0.02300 -0.01922
O4 0.04304 -0.04320 -0.01984
O5 0.00679 -0.03055 -0.00293
O6 -0.09203 0.10484 0.08413
O7 0.00616 -0.01393 0.04431
O8 -0.07550 0.05958 -0.04477
O9 0.09041 0.07782 0.01329
O10 0.07550 -0.05958 0.04477
O11 -0.09041 -0.07782 -0.01329
O12 0.09203 -0.10484 -0.08413
O13 -0.00616 0.01393 -0.04431
O14 0.05240 0.09764 -0.10835
O15 -0.04304 0.04320 0.01984
O16 -0.00679 0.03055 0.00293
O17 0.03815 -0.00981 0.02530
O18 0.07270 0.02300 0.01922
Mg1 0.00000 0.00000 0.00000
Mg2 -0.01875 -0.00910 -0.03666
Mg3 -0.02162 0.03915 0.01354
Mg4 0.02496 -0.05058 -0.00411
Mg5 -0.00342 -0.07398 -0.04905
Mg6 0.00000 0.00000 0.00000
Mg7 -0.02496 0.05058 0.00411
Mg8 0.00342 0.07398 0.04905
Mg9 0.01875 0.00910 0.03666
Mg10 0.02162 -0.03915 -0.01354
S1 0.02220 -0.00414 -0.02112
S2 0.00243 -0.06060 -0.00787
S3 -0.02220 0.00414 0.02112
S4 -0.00243 0.06060 0.00787
Sb1 -0.00645 0.46172 0.02102
Sb2 -0.12295 -0.18687 -0.06119
Sb3 0.12150 -0.30215 -0.02042
Sb4 0.03469 0.43391 -0.02023
Sb5 0.12295 0.18687 0.06119
Sb6 0.00645 -0.46172 -0.02102
Sb7 -0.03469 -0.43391 0.02023
Sb8 -0.12150 0.30215 0.02042

strain zz +1%
stress 0.6056 0.6251 2.0068 0.1374 -0.1350 -0.0137
ε∞ 4.296256 4.151911 4.054127 -0.223979 0.105691 0.014380
O1 0.03367 0.06321 -0.12241
O2 0.08719 0.01234 0.15770
O3 -0.00440 -0.03244 0.05137
O4 -0.04501 0.00307 0.01555
O5 -0.08165 0.06008 0.16586
O6 0.04198 -0.00174 0.00640
O7 0.09955 -0.04066 -0.17062
O8 0.03801 -0.02087 0.05336
O9 0.00391 0.03323 -0.02774
O10 -0.03801 0.02087 -0.05336
O11 -0.00391 -0.03323 0.02774
O12 -0.04198 0.00174 -0.00640
O13 -0.09955 0.04066 0.17062
O14 -0.03367 -0.06321 0.12241
O15 0.04501 -0.00307 -0.01555
O16 0.08165 -0.06008 -0.16586
O17 -0.08719 -0.01234 -0.15770
O18 0.00440 0.03244 -0.05137
Mg1 0.00000 0.00000 0.00000
Mg2 -0.01360 -0.00237 0.01707
Mg3 0.06573 0.00943 0.01989
Mg4 0.01610 -0.01517 0.02628
Mg5 -0.06935 -0.04882 -0.01051
Mg6 0.00000 0.00000 0.00000
Mg7 -0.01610 0.01517 -0.02628
Mg8 0.06935 0.04882 0.01051
Mg9 0.01360 0.00237 -0.01707
Mg10 -0.06573 -0.00943 -0.01989
S1 -0.06488 -0.04390 0.14052
S2 0.03200 0.02157 -0.00456
S3 0.06488 0.04390 -0.14052
S4 -0.03200 -0.02157 0.00456
Sb1 0.08846 -0.16369 -0.21819
Sb2 -0.03387 0.09686 0.30961
Sb3 -0.01283 0.08308 -0.12170
Sb4 -0.06295 -0.18449 -0.12773
Sb5 0.03387 -0.09686 -0.30961
Sb6 -0.08846 0.16369 0.21819
Sb7 0.06295 0.18449 0.12773
Sb8 0.01283 -0.08308 0.12170

strain zz -1%
stress -0.6135 -0.6555 -2.1058 -0.1457 0.1370 0.0038
ε∞ 4.313886 4.170886 4.061286 -0.230204 0.114546 0.012590
O1 -0.03158 -0.06794 0.12366
O2 -0.09505 -0.01676 -0.16851
O3 0.00962 0.03585 -0.05434
O4 0.05003 -0.00233 -0.01684
O5 0.09301 -0.06801 -0.18819
O6 -0.04339 0.00188 -0.00504
O7 -0.11108 0.05426 0.19698
O8 -0.04333 0.02374 -0.05592
O9 -0.00782 -0.03153 0.03113
O10 0.04333 -0.02374 0.05592
O11 0.00782 0.03153 -0.03113
O12 0.04339 -0.00188 0.00504
O13 0.11108 -0.05426 -0.19698
O14 0.03158 0.06794 -0.12366
O15 -0.05003 0.00233 0.01684
O16 -0.09301 0.06801 0.18819
O17 0.09505 0.01676 0.16851
O18 -0.00962 -0.03585 0.05434
Mg1 0.00000 0.00000 0.00000
Mg2 0.01301 0.00150 -0.01687
Mg3 -0.07331 -0.01320 -0.01740
Mg4 -0.01507 0.01352 -0.02895
Mg5 0.07560 0.04976 0.00518
Mg6 0.00000 0.00000 0.00000
Mg7 0.01507 -0.01352 0.02895
Mg8 -0.07560 -0.04976 -0.00518
Mg9 -0.01301 -0.00150 0.01687
Mg10 0.07331 0.01320 0.01740
S1 0.06960 0.04957 -0.14532
S2 -0.03409 -0.02395 0.00525
S3 -0.06960 -0.04957 0.14532
S4 0.03409 0.02395 -0.00525
Sb1 -0.09627 0.17344 0.23713
Sb2 0.03825 -0.10879 -0.33541
Sb3 0.00897 -0.08552 0.12488
Sb4 0.07111 0.19645 0.13722
Sb5 -0.03825 0.10879 0.33541
Sb6 0.09627 -0.17344 -0.23713
Sb7 -0.07111 -0.19645 -0.13722
Sb8 -0.00897 0.08552 -0.12488

strain yz +2%
stress 0.0018 -0.0475 0.2411 1.3797 -0.0036 -0.1097
ε∞ 4.310918 4.168320 4.059928 -0.219507 0.110646 0.012035
O1 -0.05204 -0.20403 0.14136
O2 0.11428 0.07785 -0.01312
O3 -0.00033 0.05664 -0.09702
O4 -0.07762 0.05964 -0.00547
O5 -0.01027 0.01869 0.09454
O6 0.06591 -0.12766 0.02230
O7 0.01547 -0.02849 -0.05610
O8 -0.11990 0.10617 -0.03524
O9 0.03471 -0.03223 0.03482
O10 0.11990 -0.10617 0.03524
O11 -0.03471 0.03223 -0.03482
O12 -0.06591 0.12766 -0.02230
O13 -0.01547 0.02849 0.05610
O14 0.05204 0.20403 -0.14136
O15 0.07762 -0.05964 0.00547
O16 0.01027 -0.01869 -0.09454
O17 -0.11428 -0.07785 0.01312
O18 0.00033 -0.05664 0.09702
Mg1 0.00000 0.00000 0.00000
Mg2 -0.07128 0.05104 -0.01024
Mg3 -0.03387 -0.03688 0.04219
Mg4 0.08837 -0.02601 -0.01870
Mg5 0.02665 0.06718 -0.14723
Mg6 0.00000 0.00000 0.00000
Mg7 -0.08837 0.02601 0.01870
Mg8 -0.02665 -0.06718 0.14723
Mg9 0.07128 -0.05104 0.01024
Mg10 0.03387 0.03688 -0.04219
S1 0.04813 0.07232 -0.06627
S2 0.07322 0.00043 0.05312
S3 -0.04813 -0.07232 0.06627
S4 -0.07322 -0.00043 -0.05312
Sb1 -0.05944 -0.03240 -0.31117
Sb2 -0.08913 0.11875 0.20846
Sb3 -0.15983 0.02030 0.17227
Sb4 0.04423 0.03434 -0.39905
Sb5 0.08913 -0.11875 -0.20846
Sb6 0.05944 0.03240 0.31117
Sb7 -0.04423 -0.03434 0.39905
Sb8 0.15983 -0.02030 -0.17227

strain yz -2%
stress -0.0202 -0.0238 -0.3246 -1.3689 0.0230 0.1035
ε∞ 4.300663 4.155603 4.056156 -0.234275 0.109853 0.015015
O1 0.04502 0.18870 -0.12748
O2 -0.12026 -0.08027 0.00012
O3 0.00550 -0.04898 0.09567
O4 0.08468 -0.05899 -0.00131
O5 0.01553 -0.02306 -0.11873
O6 -0.06994 0.12907 -0.01544
O7 -0.02000 0.03350 0.07023
O8 0.10579 -0.10140 0.02819
O9 -0.03359 0.03333 -0.03952
O10 -0.10579 0.10140 -0.02819
O11 0.03359 -0.03333 0.03952
O12 0.06994 -0.12907 0.01544
O13 0.02000 -0.03350 -0.07023
O14 -0.04502 -0.18870 0.12748
O15 -0.08468 0.05899 0.00131
O16 -0.01553 0.02306 0.11873
O17 0.12026 0.08027 -0.00012
O18 -0.00550 0.04898 -0.09567
Mg1 0.00000 0.00000 0.00000
Mg2 0.06913 -0.05238 0.00768
Mg3 0.03084 0.03414 -0.03990
Mg4 -0.08946 0.02137 0.01809
Mg5 -0.02172 -0.07255 0.14343
Mg6 0.00000 0.00000 0.00000
Mg7 0.08946 -0.02137 -0.01809
Mg8 0.02172 0.07255 -0.14343
Mg9 -0.06913 0.05238 -0.00768
Mg10 -0.03084 -0.03414 0.03990
S1 -0.03983 -0.06775 0.05625
S2 -0.07394 -0.00646 -0.05269
S3 0.03983 0.06775 -0.05625
S4 0.07394 0.00646 0.05269
Sb1 0.04143 0.05077 0.32460
Sb2 0.08580 -0.11960 -0.22057
Sb3 0.15991 -0.03555 -0.16521
Sb4 -0.03153 0.00140 0.40521
Sb5 -0.08580 0.11960 0.22057
Sb6 -0.04143 -0.05077 -0.32460
Sb7 0.03153 -0.00140 -0.40521
Sb8 -0.15991 0.03555 0.16521

strain xz +2%
stress -0.0076 -0.1202 -0.3031 -0.0183 1.4872 0.0227
ε∞ 4.314876 4.161588 4.058200 -0.227299 0.122639 0.017877
O1 -0.08581 -0.06541 0.06125
O2 0.14817 0.10229 0.21514
O3 0.01930 0.02440 0.00330
O4 0.05004 -0.06863 -0.11340
O5 0.02856 -0.04843 -0.17513
O6 -0.01081 0.06778 0.07682
O7 0.00145 0.06552 0.23199
O8 0.06775 -0.10771 0.09199
O9 0.03415 0.03388 0.01265
O10 -0.06775 0.10771 -0.09199
O11 -0.03415 -0.03388 -0.01265
O12 0.01081 -0.06778 -0.07682
O13 -0.00145 -0.06552 -0.23199
O14 0.08581 0.06541 -0.06125
O15 -0.05004 0.06863 0.11340
O16 -0.02856 0.04843 0.17513
O17 -0.14817 -0.10229 -0.21514
O18 -0.01930 -0.02440 -0.00330
Mg1 0.00000 0.00000 0.00000
Mg2 0.02007 -0.02112 -0.04823
Mg3 0.08544 -0.00618 0.12790
Mg4 0.01643 0.04500 0.03785
Mg5 -0.10424 0.02832 -0.11624
Mg6 0.00000 0.00000 0.00000
Mg7 -0.01643 -0.04500 -0.03785
Mg8 0.10424 -0.02832 0.11624
Mg9 -0.02007 0.02112 0.04823
Mg10 -0.08544 0.00618 -0.12790
S1 0.13852 0.05204 -0.12877
S2 0.05819 0.04414 0.06619
S3 -0.13852 -0.05204 0.12877
S4 -0.05819 -0.04414 -0.06619
Sb1 -0.01139 -0.03438 0.18168
Sb2 0.11474 -0.12192 -0.09228
Sb3 -0.13408 -0.16249 -0.03364
Sb4 -0.18439 0.05176 -0.13350
Sb5 -0.11474 0.12192 0.09228
Sb6 0.01139 0.03438 -0.18168
Sb7 0.18439 -0.05176 0.13350
Sb8 0.13408 0.16249 0.03364

strain xz -2%
stress -0.0576 0.0905 0.2402 0.0079 -1.4867 -0.0457
ε∞ 4.296741 4.161863 4.058053 -0.226598 0.097839 0.009282
O1 0.08890 0.06412 -0.05497
O2 -0.16623 -0.11194 -0.23297
O3 -0.01654 -0.01905 -0.00043
O4 -0.03482 0.06544 0.11301
O5 -0.01947 0.04625 0.17029
O6 0.00858 -0.06553 -0.07658
O7 -0.00624 -0.06416 -0.22860
O8 -0.07545 0.11473 -0.09613
O9 -0.03860 -0.03106 -0.01939
O10 0.07545 -0.11473 0.09613
O11 0.03860 0.03106 0.01939
O12 -0.00858 0.06553 0.07658
O13 0.00624 0.06416 0.22860
O14 -0.08890 -0.06412 0.05497
O15 0.03482 -0.06544 -0.11301
O16 0.01947 -0.04625 -0.17029
O17 0.16623 0.11194 0.23297
O18 0.01654 0.01905 0.00043
Mg1 0.00000 0.00000 0.00000
Mg2 -0.01731 0.01601 0.05050
Mg3 -0.09081 0.00523 -0.13247
Mg4 -0.01753 -0.04779 -0.03880
Mg5 0.11094 -0.02656 0.11981
Mg6 0.00000 0.00000 0.00000
Mg7 0.01753 0.04779 0.03880
Mg8 -0.11094 0.02656 -0.11981
Mg9 0.01731 -0.01601 -0.05050
Mg10 0.09081 -0.00523 0.13247
S1 -0.13373 -0.04613 0.11857
S2 -0.06733 -0.05455 -0.06993
S3 0.13373 0.04613 -0.11857
S4 0.06733 0.05455 0.06993
Sb1 0.00446 0.04060 -0.17826
Sb2 -0.11961 0.11894 0.08566
Sb3 0.13975 0.16140 0.04311
Sb4 0.19603 -0.03267 0.15730
Sb5 0.11961 -0.11894 -0.08566
Sb6 -0.00446 -0.04060 0.17826
Sb7 -0.19603 0.03267 -0.15730
Sb8 -0.13975 -0.16140 -0.04311

strain xy +2%
stress 0.0661 -0.0733 -0.0299 -0.1099 0.0397 1.5329
ε∞ 4.313221 4.163627 4.060565 -0.226493 0.112475 0.030898
O1 -0.02775 0.08084 -0.03615
O2 -0.00368 0.08168 0.11985
O3 0.15762 0.13572 0.00576
O4 0.12479 -0.10828 -0.06191
O5 -0.05296 0.01028 -0.00938
O6 -0.01447 0.17929 0.06981
O7 0.10002 -0.00272 0.07391
O8 -0.04944 0.11904 -0.09896
O9 -0.12015 -0.15663 0.04386
O10 0.04944 -0.11904 0.09896
O11 0.12015 0.15663 -0.04386
O12 0.01447 -0.17929 -0.06981
O13 -0.10002 0.00272 -0.07391
O14 0.02775 -0.08084 0.03615
O15 -0.12479 0.10828 0.06191
O16 0.05296 -0.01028 0.00938
O17 0.00368 -0.08168 -0.11985
O18 -0.15762 -0.13572 -0.00576
Mg1 0.00000 0.00000 0.00000
Mg2 0.11274 0.03777 -0.07459
Mg3 -0.01091 0.00757 -0.06252
Mg4 -0.02914 -0.00934 0.06804
Mg5 -0.14616 -0.01769 0.02305
Mg6 0.00000 0.00000 0.00000
Mg7 0.02914 0.00934 -0.06804
Mg8 0.14616 0.01769 -0.02305
Mg9 -0.11274 -0.03777 0.07459
Mg10 0.01091 -0.00757 0.06252
S1 -0.02626 -0.09043 0.06217
S2 0.14895 0.01364 0.07487
S3 0.02626 0.09043 -0.06217
S4 -0.14895 -0.01364 -0.07487
Sb1 -0.39252 0.00983 -0.03936
Sb2 0.13586 0.21782 -0.13428
Sb3 0.12097 -0.20958 -0.18598
Sb4 -0.32932 -0.04492 0.03100
Sb5 -0.13586 -0.21782 0.13428
Sb6 0.39252 -0.00983 0.03936
Sb7 0.32932 0.04492 -0.03100
Sb8 -0.12097 0.20958 0.18598

strain xy -2%
stress -0.1456 -0.0352 0.0055 0.1032 -0.0288 -1.5412
ε∞ 4.298964 4.160389 4.055009 -0.227951 0.108221 -0.003655
O1 0.02380 -0.07782 0.03968
O2 -0.00290 -0.08350 -0.12448
O3 -0.18395 -0.14895 -0.00599
O4 -0.10638 0.09552 0.05079
O5 0.04760 -0.00481 0.00268
O6 0.00498 -0.16147 -0.06084
O7 -0.09168 0.00133 -0.07078
O8 0.04068 -0.10993 0.08655
O9 0.13956 0.18094 -0.05224
O10 -0.04068 0.10993 -0.08655
O11 -0.13956 -0.18094 0.05224
O12 -0.00498 0.16147 0.06084
O13 0.09168 -0.00133 0.07078
O14 -0.02380 0.07782 -0.03968
O15 0.10638 -0.09552 -0.05079
O16 -0.04760 0.00481 -0.00268
O17 0.00290 0.08350 0.12448
O18 0.18395 0.14895 0.00599
Mg1 0.00000 0.00000 0.00000
Mg2 -0.11040 -0.04914 0.07464
Mg3 0.00608 -0.00592 0.06368
Mg4 0.02474 0.00600 -0.06589
Mg5 0.14548 0.01311 -0.02425
Mg6 0.00000 0.00000 0.00000
Mg7 -0.02474 -0.00600 0.06589
Mg8 -0.14548 -0.01311 0.02425
Mg9 0.11040 0.04914 -0.07464
Mg10 -0.00608 0.00592 -0.06368
S1 0.03184 0.09184 -0.06517
S2 -0.14903 -0.02684 -0.07663
S3 -0.03184 -0.09184 0.06517
S4 0.14903 0.02684 0.07663
Sb1 0.41247 0.02786 0.03339
Sb2 -0.16386 -0.24017 0.13397
Sb3 -0.10785 0.19060 0.18310
Sb4 0.32566 0.07471 -0.01445
Sb5 0.16386 0.24017 -0.13397
Sb6 -0.41247 -0.02786 -0.03339
Sb7 -0.32566 -0.07471 0.01445
Sb8 0.10785 -0.19060 -0.18310
```

For the strain xx, ε∞ xx has the slope (4.301328 − 4.309792)/0.02 = -0.4232. The slope of the inverse is −ε∞⁻¹ (slope) ε∞⁻¹. Here and for the indices, ε∞ is the unstrained one of the permittivity's run, from a mesh of 3×3×2, whose xx, yy, zz, yz, xz and xy are 4.3216, 4.1744, 4.0732, -0.2359, 0.1094, 0.0108. With the light's pairs xx, yy, zz, yz, xz and xy as rows and the strains as columns, and averaged over the symmetry, p with the atoms held is:

```
 0.024   0.042   0.046  -0.014  -0.022  -0.018
 0.039  -0.084   0.053  -0.021   0.001  -0.005
 0.053   0.051   0.018  -0.008   0.002  -0.008
 0.007  -0.013  -0.014  -0.023   0.002  -0.002
-0.019  -0.013   0.023   0.000  -0.035  -0.008
-0.009  -0.003  -0.004   0.005  -0.014  -0.048
```

The strain's forces shift the atoms by the inverse of the force constants times those forces, and the Raman tensors turn the shifts into a further change of ε∞, 4π/V times their product. That adds:

```
 0.234   0.271   0.156   0.005  -0.001   0.019
 0.156   0.294   0.165  -0.012   0.006   0.002
 0.171   0.279   0.279   0.017   0.012  -0.009
-0.013  -0.022   0.033   0.085  -0.019  -0.031
 0.022  -0.015   0.018  -0.005   0.054   0.018
-0.003   0.000  -0.013  -0.018   0.002   0.092
```

So the whole tensor is:

```
 0.258   0.313   0.202  -0.009  -0.024   0.000
 0.195   0.210   0.217  -0.033   0.007  -0.002
 0.224   0.331   0.298   0.009   0.014  -0.018
-0.006  -0.035   0.019   0.061  -0.017  -0.032
 0.003  -0.027   0.041  -0.006   0.019   0.010
-0.012  -0.003  -0.016  -0.013  -0.012   0.044
```

The strain yy was repeated from a mesh of 4×4×3, which returned these values of ε∞ for its two senses:

```
4.311238 4.187472 4.063146 -0.232841 0.111288 0.011950
4.326788 4.159134 4.080255 -0.236550 0.107723 0.010606
```

Its largest entry is p₃₂ = 0.331. The tests of the frequencies move the ions' part by up to 0.0004, and the Raman tensors' error by up to 0.0021. That repeat moves its column by up to 0.0011. In quadrature, and rounded up, that is ±0.003. The cutoff and the size of the strains weren't tested.

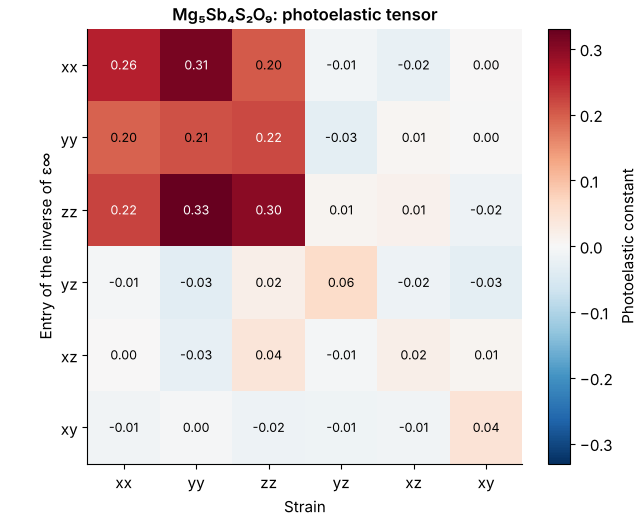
The photoelastic constants of polymorph S1 of Mg5Sb4S2O9, with the atoms free: the change of each entry of the inverse of ε∞ for each strain.

The same stresses and forces give the elastic constants in GPa, with the atoms free:

```
116.5   16.2   32.3   -4.6   -4.1    0.5
 16.2   47.2   18.7   -1.8    1.7    2.9
 32.3   18.7   94.3   -5.4   -9.8   -0.1
 -4.6   -1.8   -5.4   22.0    1.5   -1.0
 -4.1    1.7   -9.8    1.5   36.1   -5.7
  0.5    2.9   -0.1   -1.0   -5.7   25.4
```

Their inverse gives the strains for a pressure of 1 GPa as -0.4724, -1.7471, -0.5816, -0.3716, -0.0858, 0.1735%. Through p, ε∞ then changes by 0.14549, 0.10117 and 0.14407 along x, y and z, and over 2n that is 0.03499, 0.02476 and 0.03569 in the index for each GPa.

Sound bends light in proportion to n⁶p²/ρv³. The density ρ is 4198 kg/m³, and the speed v of a compression along each axis, taken as √(C/ρ) with that axis's own constant, is 5267, 3354 and 4740 m/s. With the light's polarisation as rows and the sound's direction as columns, the figures in 10⁻¹⁵ s³/kg are:

```
 8.73  49.79   7.38
 4.53  20.35   7.69
 5.53  46.62  13.42
```

That leaves out the coupling to shear waves along an axis of low symmetry.

The error bars are numerical, and rounded up. They leave out the functional's own error, which is usually the larger, and all effects of temperature.

These are this log's own runs. The modes and the unstrained crystal's tensors are from those of the earlier logs, whose wall times name their builds.

```
Our DFT code, r²SCAN+rVV10, the stress and forces of a strained cell: 40 atoms (P-1 at rest), 4×4×3 k-points, 500 eV, 6 s (median of 12 runs) on one NVIDIA H100 GPU
Our DFT code, r²SCAN, ε∞ of a strained cell: 40 atoms (P-1 at rest), 3×3×2 k-points, 500 eV, 67 s (median of 12 runs) on one NVIDIA H100 GPU; the unmoved cell's ε∞ took 5 s, but in a newer build
Our DFT code, r²SCAN, ε∞ of a strained cell, from a finer mesh: 40 atoms (P-1 at rest), 4×4×3 k-points, 500 eV, 160 s (median of 2 runs) on one NVIDIA H100 GPU
```
